# Band edges against the vacuum: Na2Li3In2Cu3Ag2Sn4S2O12, polymorph F1

The nominal charges in Na2Li3In2Cu3Ag2Sn4S2O12 are Na +1, Li +1, In +1, Cu +1, Ag +1, Sn +4, S -2 and O -2.

## Set-up

The slabs are cut from polymorph F1, in its state F1-1, as DFT relaxed it. The slabs are those of the surface energies, with the same indices.

A crystal's levels have no zero of their own, so a slab ties them to the vacuum. A thin slab's own levels are moved by its faces and by confinement, so the crystal's edges are carried into it instead, by the potential at the cores of the atoms in its middle. The ionisation energy runs from the valence top to the vacuum, and the electron affinity from the conduction bottom. Both depend on the face, through its dipole.

## The crystal

In r²SCAN+rVV10 on a 5×3×3 mesh, VASP printed the potential at each atom's core, and the levels at the k-points of the two edges:

```
 average (electrostatic) potential at core
       1 -39.9263       2 -39.7763       3 -39.7853       4-119.9025       5-120.0848
       6-119.7849       7-119.8710       8-119.4294       9-119.2489      10-119.1985
      11-119.1702      12-119.1191      13-120.2314      14-119.9934      15-119.7270
      16 -49.2558      17 -49.0790      18-140.0800      19-139.5146      20 -59.6572
      21 -59.5596      22 -59.3778      23 -94.8432      24 -94.9970      25 -79.3391
      26 -79.7532      27 -81.6760      28 -81.6199      29 -81.5108      30 -81.6501

 k-point     1 :       0.0000    0.0000    0.0000
  band No.  band energies     occupation 
    128       3.7555      2.00000
    129       4.1374      2.00000
    130       4.6952      2.00000
    131       5.6195      0.00000
    132       6.2590      0.00000
    133       6.5123      0.00000

 k-point     4 :       0.0000    0.3333    0.0000
  band No.  band energies     occupation 
    128       3.7510      2.00000
    129       4.1532      2.00000
    130       4.6556      2.00000
    131       5.4434      0.00000
    132       6.2155      0.00000
    133       6.7025      0.00000
```

The highest filled level is 4.695 eV and the lowest empty one 5.443, on the crystal's own zero. The band structure of this state, which has more k-points and is given with its DFT results, found its top 0.000 eV above the mesh's, so at 4.695 eV, and a gap of 0.710.

## The (010) face

The slab has 120 atoms in 2 repeats of the crystal, and as cut is 16.8 Å thick. No thicker one was run in DFT.

This is VASP's electrostatic energy of an electron, averaged over planes, on the slab's own zero. Each pair is a height above the slab's middle in Å and the energy in eV.

```
−15.31 4.372; −14.81 4.372; −14.31 4.372; −13.81 4.371; −13.31 4.371; −12.81 4.370; −12.31 4.369; −11.81 4.368; −11.31 4.367; −10.81 4.363; −10.31 4.353; −9.81 4.317; −9.31 4.184; −8.81 3.554; −8.31 1.610; −7.81 −4.220; −7.31 −7.848; −6.81 −7.401; −6.31 −4.923; −5.81 −2.793; −5.31 0.426; −4.81 2.067; −4.31 −4.125; −3.81 −8.557; −3.31 −7.465; −2.81 −9.425; −2.31 −6.000; −1.81 −9.169; −1.31 −3.819; −0.81 −0.297; −0.31 −1.086; 0.19 −2.424; 0.69 −3.258; 1.19 −7.423; 1.69 −6.410; 2.19 −4.084; 2.69 −1.754; 3.19 1.929; 3.69 2.692; 4.19 −5.759; 4.69 −6.717; 5.19 −8.154; 5.69 −9.235; 6.19 −8.035; 6.69 −7.750; 7.19 1.298; 7.69 2.963; 8.19 3.500; 8.69 4.219; 9.19 4.612; 9.69 4.716; 10.19 4.753; 10.69 4.766; 11.19 4.769; 11.69 4.771; 12.19 4.771; 12.69 4.771; 13.19 4.771; 13.69 4.771; 14.19 4.771; 14.69 4.771; 15.19 4.771
```

The vacuum level, read 1.5 Å from the cell's edge, is 4.372 eV below the slab and 4.771 above it. It changes by 0.001 eV over the next 0.7 Å inward.

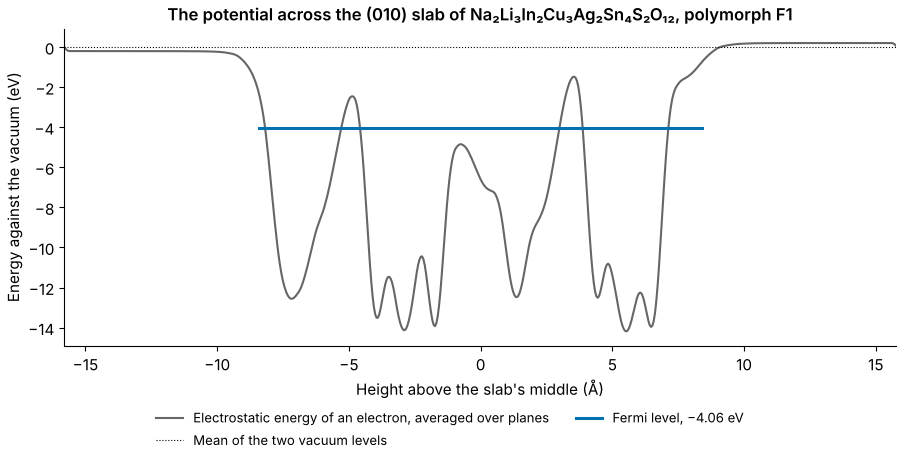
The potential across the (010) slab in r²SCAN+rVV10, with its Fermi level. The step at the cell's edge is the dipole correction.

At each point of the relaxation the driver returned the mean vacuum level and the held cores' mean potential, in eV.

| Point | Vacuum | Cores | Difference |
| --- | --- | --- | --- |
| 1 | 4.616 | −95.222 | 99.838 |
| 2 | 4.560 | −95.105 | 99.665 |
| 3 | 4.572 | −95.144 | 99.716 |

```
 E-fermi :   0.5154     XC(G=0):  -6.2246     alpha+bet : -6.2274
```

The slab's Fermi level is 0.515 eV, so its work function is 3.86 and 4.26 eV below and above. The crystal has a gap and this slab has none, so the face's own states hold the Fermi level, and it gives no band edges.

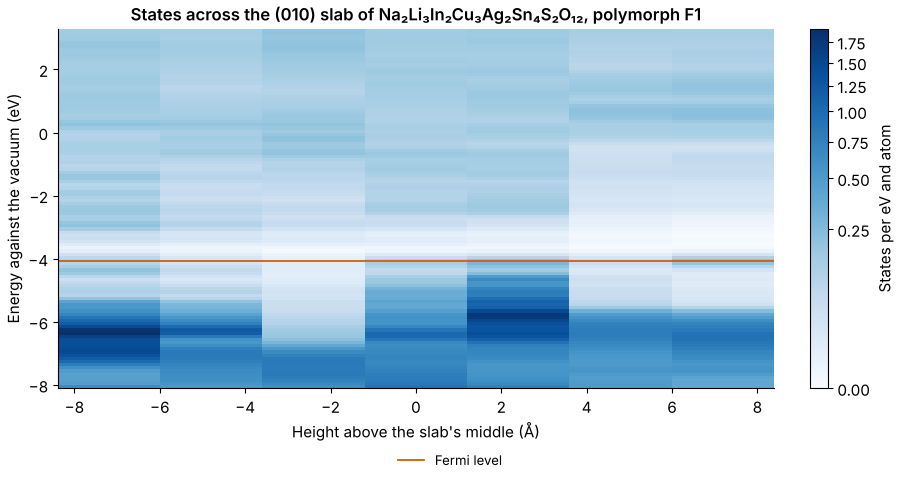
The density of states in slices across the (010) slab in r²SCAN+rVV10, counting only what lies within the atoms' spheres, with each atom shared between its two nearest slices. It comes from a 3×2×1 mesh with each level broadened by a Gaussian of 0.1 eV, so edges are blurred and a wide band can show false dips. The colour scale is stretched at its low end, so that faint states show.

## The (001) face

The slab has 60 atoms in 2 repeats of the crystal, and as cut is 16.9 Å thick. No thicker one was run in DFT.

This is VASP's electrostatic energy of an electron, averaged over planes, on the slab's own zero. Each pair is a height above the slab's middle in Å and the energy in eV.

```
−15.38 5.063; −14.88 5.064; −14.38 5.064; −13.88 5.064; −13.38 5.064; −12.88 5.065; −12.38 5.064; −11.88 5.062; −11.38 5.052; −10.88 5.018; −10.38 4.905; −9.88 4.540; −9.38 3.384; −8.88 1.034; −8.38 −1.869; −7.88 −6.148; −7.38 −3.706; −6.88 −5.533; −6.38 −6.773; −5.88 −4.460; −5.38 −5.877; −4.88 −6.028; −4.38 −3.201; −3.88 −2.817; −3.38 −4.879; −2.88 −6.107; −2.38 −7.119; −1.88 −3.905; −1.38 −2.334; −0.88 0.161; −0.38 −0.621; 0.12 −2.815; 0.62 −6.340; 1.12 −6.017; 1.62 −2.934; 2.12 −5.441; 2.62 −5.365; 3.12 −5.681; 3.62 −5.540; 4.12 −4.479; 4.62 −3.756; 5.12 −3.374; 5.62 −4.837; 6.12 −6.374; 6.62 −5.499; 7.12 −3.046; 7.62 −1.061; 8.12 2.258; 8.62 1.959; 9.12 4.165; 9.62 5.056; 10.12 5.219; 10.62 5.251; 11.12 5.258; 11.62 5.259; 12.12 5.259; 12.62 5.258; 13.12 5.258; 13.62 5.257; 14.12 5.257; 14.62 5.257; 15.12 5.256; 15.62 5.256
```

The vacuum level, read 1.5 Å from the cell's edge, is 5.064 eV below the slab and 5.257 above it. It changes by 0.000 eV over the next 0.7 Å inward.

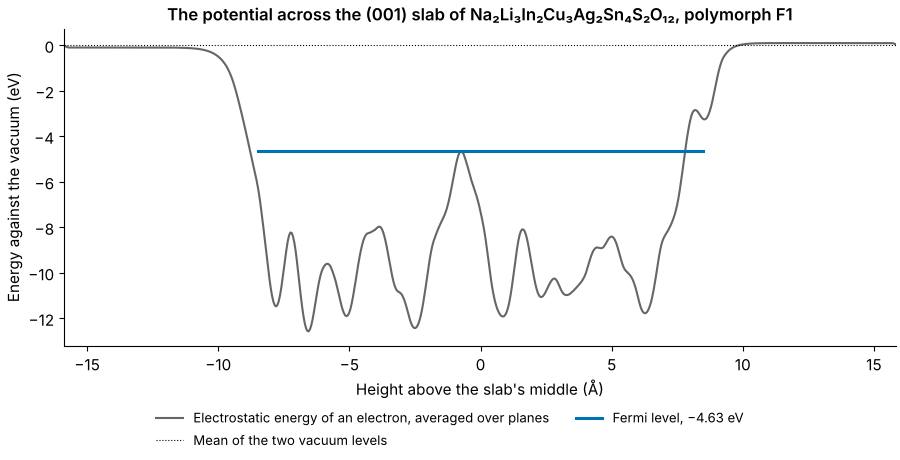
The potential across the (001) slab in r²SCAN+rVV10, with its Fermi level.

At each point of the relaxation the driver returned the mean vacuum level and the held cores' mean potential, in eV.

| Point | Vacuum | Cores | Difference |
| --- | --- | --- | --- |
| 1 | 5.117 | −100.968 | 106.085 |
| 2 | 5.160 | −101.020 | 106.180 |

```
 E-fermi :   0.5328     XC(G=0):  -6.4867     alpha+bet : -6.4781
```

The slab's Fermi level is 0.533 eV, so its work function is 4.53 and 4.72 eV below and above. The crystal has a gap and this slab has none, so the face's own states hold the Fermi level, and it gives no band edges.

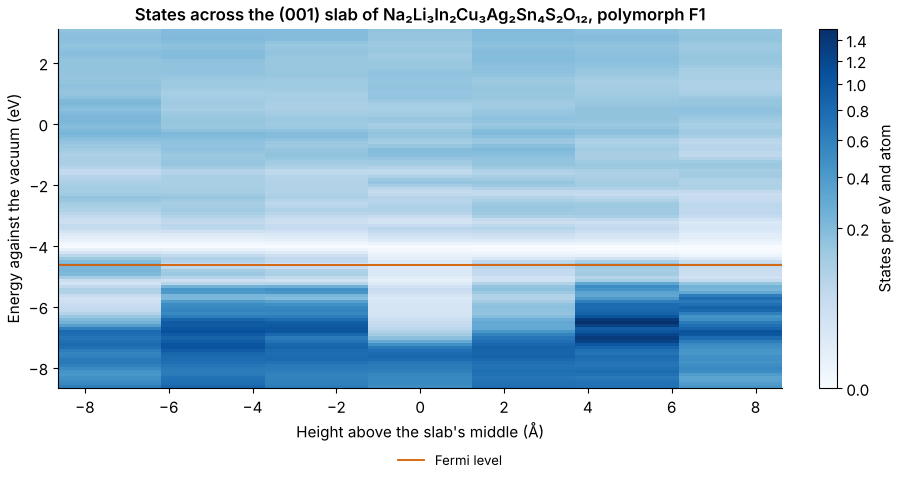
The density of states in slices across the (001) slab in r²SCAN+rVV10, counting only what lies within the atoms' spheres, with each atom shared between its two nearest slices. It comes from a 5×3×1 mesh with each level broadened by a Gaussian of 0.1 eV, so edges are blurred and a wide band can show false dips. The colour scale is stretched at its low end, so that faint states show.

## The (1 0 −1) face

The slab has 60 atoms in 2 repeats of the crystal, and as cut is 9.5 Å thick. No thicker one was run in DFT.

This is VASP's electrostatic energy of an electron, averaged over planes, on the slab's own zero. Each pair is a height above the slab's middle in Å and the energy in eV.

```
−11.68 3.280; −11.18 3.280; −10.68 3.280; −10.18 3.280; −9.68 3.281; −9.18 3.282; −8.68 3.283; −8.18 3.283; −7.68 3.282; −7.18 3.274; −6.68 3.240; −6.18 3.115; −5.68 2.658; −5.18 1.060; −4.68 −3.258; −4.18 −6.484; −3.68 −4.390; −3.18 −6.313; −2.68 −6.752; −2.18 −5.284; −1.68 −6.400; −1.18 −5.555; −0.68 −2.108; −0.18 −4.429; 0.32 −8.788; 0.82 −5.572; 1.32 −5.266; 1.82 −7.528; 2.32 −7.422; 2.82 −7.367; 3.32 −6.405; 3.82 −0.371; 4.32 2.668; 4.82 3.296; 5.32 3.432; 5.82 3.462; 6.32 3.467; 6.82 3.467; 7.32 3.466; 7.82 3.465; 8.32 3.464; 8.82 3.463; 9.32 3.463; 9.82 3.462; 10.32 3.462; 10.82 3.462; 11.32 3.462; 11.82 3.461
```

The vacuum level, read 1.5 Å from the cell's edge, is 3.280 eV below the slab and 3.462 above it. It changes by 0.001 eV over the next 0.7 Å inward.

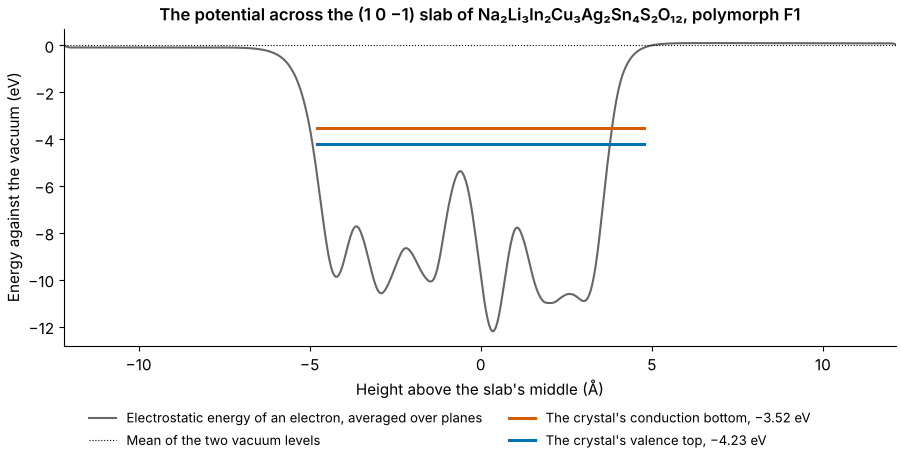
The potential across the (1 0 −1) slab in r²SCAN+rVV10, with the crystal's band edges placed on it.

VASP printed the potential at each atom's core, and the levels at the k-points of the slab's highest filled one and its lowest empty one:

```
 average (electrostatic) potential at core
       1 -45.4242       2 -45.3802       3 -45.5821       4 -46.1422       5 -46.2742
       6 -45.6175       7-125.2061       8-124.1502       9-124.5046      10-125.3801
      11-124.4215      12-125.9629      13-124.9981      14-125.3685      15-125.1340
      16-125.3080      17-125.3624      18-124.7101      19-125.3999      20-124.7835
      21-125.2598      22-124.7112      23-125.1008      24-125.3873      25-125.2979
      26-125.6804      27-124.1746      28-124.7996      29-123.8850      30-124.6347
      31 -55.0692      32 -55.2792      33 -54.9063      34 -54.6509      35-145.3632
      36-145.3484      37-145.4551      38-144.7705      39 -65.0630      40 -65.2214
      41 -65.2380      42 -65.2368      43 -64.9194      44 -65.0598      45-100.1427
      46-100.5494      47-100.5502      48-100.6291      49 -84.8441      50 -85.1856
      51 -85.1347      52 -85.2634      53 -87.8162      54 -86.3017      55 -86.9514
      56 -87.1932      57 -87.0727      58 -87.2162      59 -86.8756      60 -86.9750

 k-point     3 :       0.0000    0.3333    0.0000
  band No.  band energies     occupation 
    258      -1.4063      2.00000
    259      -1.1773      2.00000
    260      -1.0140      2.00000
    261      -0.3353      0.00000
    262      -0.2058      0.00000
    263       0.2670      0.00000

 k-point     5 :      -0.3333    0.3333    0.0000
  band No.  band energies     occupation 
    258      -1.4336      2.00000
    259      -1.2147      2.00000
    260      -1.0641      2.00000
    261      -0.3359      0.00000
    262      -0.1573      0.00000
    263       0.2621      0.00000
```

The potential at each atom's core, in eV, is compared with that at the same site of the crystal. The atoms marked as inner give the shift between the two zeros, and the others show how far the face's influence reaches.

| Atom | Height (Å) | In the slab | In the crystal | Shift | Inner |
| --- | --- | --- | --- | --- | --- |
| Sn 54 | −4.61 | −86.302 | −81.676 | −4.626 |  |
| O 7 | −4.53 | −125.206 | −119.993 | −5.213 |  |
| Na 31 | −4.41 | −55.069 | −49.256 | −5.813 |  |
| O 8 | −4.34 | −124.150 | −119.429 | −4.721 |  |
| O 10 | −4.18 | −125.380 | −119.119 | −6.261 |  |
| Sn 53 | −4.16 | −87.816 | −81.511 | −6.305 |  |
| Ag 45 | −4.12 | −100.143 | −94.843 | −5.300 |  |
| O 9 | −4.04 | −124.505 | −119.785 | −4.720 |  |
| Cu 39 | −3.37 | −65.063 | −59.560 | −5.503 |  |
| Na 32 | −3.31 | −55.279 | −49.079 | −6.200 |  |
| O 11 | −3.29 | −124.421 | −119.249 | −5.173 |  |
| O 12 | −3.09 | −125.963 | −120.231 | −5.732 |  |
| Sn 55 | −2.92 | −86.951 | −81.620 | −5.332 |  |
| Sn 56 | −2.84 | −87.193 | −81.650 | −5.543 |  |
| O 14 | −2.79 | −125.368 | −120.085 | −5.284 |  |
| O 13 | −2.74 | −124.998 | −119.170 | −5.828 |  |
| In 49 | −2.60 | −84.844 | −79.339 | −5.505 |  |
| S 35 | −2.13 | −145.363 | −139.515 | −5.849 |  |
| Cu 40 | −1.78 | −65.221 | −59.657 | −5.564 | yes |
| S 36 | −1.63 | −145.348 | −140.080 | −5.268 |  |
| Li 1 | −1.63 | −45.424 | −39.776 | −5.648 | yes |
| In 50 | −1.57 | −85.186 | −79.753 | −5.432 | yes |
| O 15 | −1.52 | −125.134 | −119.727 | −5.407 | yes |
| O 16 | −1.42 | −125.308 | −119.871 | −5.437 | yes |
| Li 2 | −1.16 | −45.380 | −39.785 | −5.595 | yes |
| O 17 | −1.14 | −125.362 | −119.903 | −5.460 | yes |
| O 18 | −1.07 | −124.710 | −119.198 | −5.512 | yes |
| Li 3 | −0.97 | −45.582 | −39.926 | −5.656 | yes |
| Cu 41 | −0.86 | −65.238 | −59.378 | −5.860 | yes |
| Na 33 | −0.16 | −54.906 | −49.256 | −5.651 | yes |
| Ag 46 | 0.16 | −100.549 | −94.997 | −5.552 | yes |
| O 19 | 0.19 | −125.400 | −119.993 | −5.407 | yes |
| O 20 | 0.20 | −124.784 | −119.429 | −5.354 | yes |
| Sn 57 | 0.20 | −87.073 | −81.511 | −5.562 | yes |
| Sn 58 | 0.28 | −87.216 | −81.676 | −5.540 | yes |
| O 21 | 0.48 | −125.260 | −119.785 | −5.475 | yes |
| Ag 47 | 0.54 | −100.550 | −94.843 | −5.707 | yes |
| O 22 | 0.55 | −124.711 | −119.119 | −5.592 | yes |
| Na 34 | 0.74 | −54.651 | −49.079 | −5.572 | yes |
| Cu 42 | 1.05 | −65.237 | −59.560 | −5.677 | yes |
| O 23 | 1.43 | −125.101 | −119.249 | −5.852 | yes |
| O 24 | 1.50 | −125.387 | −120.231 | −5.156 | yes |
| Sn 59 | 1.75 | −86.876 | −81.620 | −5.256 | yes |
| O 25 | 1.80 | −125.298 | −119.170 | −6.128 | yes |
| Sn 60 | 1.81 | −86.975 | −81.650 | −5.325 | yes |
| O 26 | 1.93 | −125.680 | −120.085 | −5.596 | yes |
| In 51 | 2.03 | −85.135 | −79.339 | −5.796 |  |
| S 37 | 2.31 | −145.455 | −139.515 | −5.940 |  |
| Cu 43 | 2.57 | −64.919 | −59.657 | −5.262 |  |
| S 38 | 2.61 | −144.770 | −140.080 | −4.690 |  |
| Li 4 | 2.91 | −46.142 | −39.776 | −6.366 |  |
| Li 5 | 3.07 | −46.274 | −39.785 | −6.489 |  |
| Ag 48 | 3.11 | −100.629 | −94.997 | −5.632 |  |
| O 27 | 3.12 | −124.175 | −119.727 | −4.448 |  |
| O 28 | 3.13 | −124.800 | −119.871 | −4.929 |  |
| Cu 44 | 3.20 | −65.060 | −59.378 | −5.682 |  |
| In 52 | 3.24 | −85.263 | −79.753 | −5.510 |  |
| O 29 | 3.33 | −123.885 | −119.903 | −3.983 |  |
| Li 6 | 3.33 | −45.617 | −39.926 | −5.691 |  |
| O 30 | 3.52 | −124.635 | −119.198 | −5.436 |  |

The 27 inner atoms' mean shift is −5.554 eV, with a scatter of 0.193 about a slope that, if it went on, would drop 0.03 eV from the middle to a side.

So the crystal's valence top lies at 4.695 + (−5.554) = −0.859 eV on the slab's zero. The ionisation energy is 3.371 − (−0.859) = 4.230 eV, as the mean of 4.14 below and 4.32 above. The electron affinity is that less the gap, 4.230 − 0.710 = 3.520 eV.

At each point of the relaxation the driver returned the mean vacuum level and the held cores' mean potential, in eV.

| Point | Vacuum | Cores | Difference |
| --- | --- | --- | --- |
| 1 | 3.341 | −95.429 | 98.770 |
| 2 | 3.371 | −95.489 | 98.860 |

For both energies the error in eV is 0.193 for the inner cores' scatter, 0.035 for the field inside, 0.090 for the last step of the relaxation and 0.022 for the mesh, which combine as √(0.193² + 0.035² + 0.090² + 0.022²) = 0.217, with the mesh's taken from (001). The slab's highest filled level lies 0.16 eV below the crystal's valence top. Within the atoms' spheres it is 45% Cu d, 14% O p and 8% S p, with 54% on the 65% of the atoms that lie within 2.5 Å of the outermost. The slab's lowest empty level lies 0.19 eV below the crystal's conduction bottom. Within the atoms' spheres it is 20% Cu d, 19% O p and 12% In p, with 75% on the 65% of the atoms that lie within 2.5 Å of the outermost.

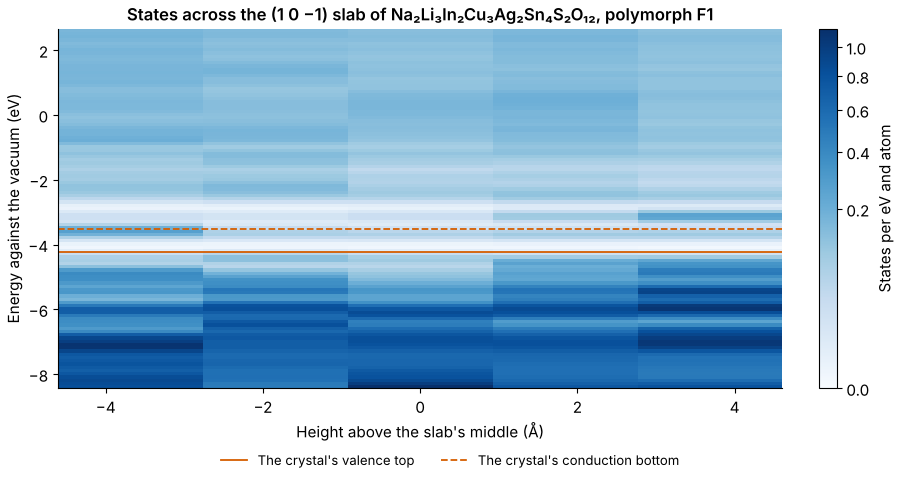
The density of states in slices across the (1 0 −1) slab in r²SCAN+rVV10, counting only what lies within the atoms' spheres, with each atom shared between its two nearest slices. It comes from a 3×3×1 mesh with each level broadened by a Gaussian of 0.1 eV, so edges are blurred and a wide band can show false dips. The colour scale is stretched at its low end, so that faint states show.

These are the states per eV and atom near the edges, by slices of height in Å. Energies are in eV from the crystal's valence top.

| Energy | −4.6 to −2.8 | −2.8 to −0.9 | −0.9 to 0.9 | 0.9 to 2.8 | 2.8 to 4.6 |
| --- | --- | --- | --- | --- | --- |
| −2.36 | 0.301 | 0.686 | 0.578 | 0.476 | 0.664 |
| −2.16 | 0.379 | 0.752 | 0.455 | 0.290 | 0.250 |
| −1.96 | 0.497 | 0.605 | 0.806 | 0.714 | 0.615 |
| −1.75 | 0.704 | 0.826 | 0.757 | 0.872 | 1.085 |
| −1.55 | 0.295 | 0.545 | 0.357 | 0.573 | 0.711 |
| −1.35 | 0.198 | 0.317 | 0.248 | 0.433 | 0.675 |
| −1.16 | 0.315 | 0.517 | 0.326 | 0.538 | 0.918 |
| −0.95 | 0.307 | 0.368 | 0.201 | 0.317 | 0.367 |
| −0.75 | 0.374 | 0.257 | 0.124 | 0.246 | 0.368 |
| −0.55 | 0.298 | 0.114 | 0.081 | 0.225 | 0.477 |
| −0.35 | 0.061 | 0.066 | 0.066 | 0.259 | 0.332 |
| −0.16 | 0.072 | 0.130 | 0.082 | 0.091 | 0.091 |
| 0.05 | 0.005 | 0.009 | 0.005 | 0.004 | 0.003 |
| 0.25 | 0.001 | 0.001 | 0.001 | 0.001 | 0.001 |
| 0.45 | 0.071 | 0.040 | 0.042 | 0.059 | 0.060 |
| 0.65 | 0.273 | 0.067 | 0.051 | 0.064 | 0.069 |
| 0.84 | 0.058 | 0.010 | 0.006 | 0.010 | 0.019 |
| 1.05 | 0.023 | 0.016 | 0.027 | 0.091 | 0.237 |
| 1.25 | 0.009 | 0.007 | 0.011 | 0.040 | 0.106 |
| 1.45 | 0.003 | 0.004 | 0.004 | 0.008 | 0.008 |
| 1.65 | 0.046 | 0.062 | 0.058 | 0.093 | 0.080 |
| 1.84 | 0.105 | 0.136 | 0.096 | 0.119 | 0.095 |
| 2.04 | 0.122 | 0.156 | 0.073 | 0.068 | 0.046 |
| 2.25 | 0.086 | 0.105 | 0.066 | 0.071 | 0.046 |
| 2.45 | 0.087 | 0.086 | 0.053 | 0.070 | 0.055 |
| 2.65 | 0.084 | 0.101 | 0.060 | 0.055 | 0.048 |
| 2.84 | 0.090 | 0.130 | 0.086 | 0.083 | 0.080 |
| 3.04 | 0.123 | 0.147 | 0.115 | 0.129 | 0.115 |

## The hybrid's correction

A semilocal functional usually puts a crystal's filled levels too high and its gap too narrow. The effect of the hybrid HSE06 is found on a thin slab of 30 atoms cut on (010) and relaxed in PET-MAD, and on the crystal. Each is run in both functionals at one geometry, cutoff (500 eV) and mesh, so that those errors cancel. The slab gives the move of the valence top against the vacuum, and the crystal the change of the gap.

The thin slab in r²SCAN+rVV10, with its cycles, its levels at the two edges and its planar average:

```
       N       E                     dE             d eps       ncg     rms          rms(c)
DAV:   1    -0.352667506254E+03   -0.35267E+03   -0.59917E+00  2250   0.256E+01    0.407E+00
DAV:   2    -0.352673624679E+03   -0.61184E-02   -0.14330E+00  2565   0.920E+00    0.285E+00
DAV:   3    -0.352626995996E+03    0.46629E-01   -0.17403E-01  2595   0.529E+00    0.223E+00
DAV:   4    -0.352562595570E+03    0.64400E-01   -0.16334E-01  2460   0.735E+00    0.908E-01
DAV:   5    -0.352568345806E+03   -0.57502E-02   -0.16200E-01  2505   0.231E+00    0.107E+00
DAV:   6    -0.352569030200E+03   -0.68439E-03   -0.19868E-02  2640   0.107E+00    0.105E+00
DAV:   7    -0.352575516999E+03   -0.64868E-02   -0.85846E-03  2595   0.882E-01    0.124E+00
DAV:   8    -0.352557517303E+03    0.18000E-01   -0.30317E-02  2430   0.226E+00    0.580E-01
DAV:   9    -0.352555879733E+03    0.16376E-02   -0.30436E-02  2475   0.207E+00    0.403E-01
DAV:  10    -0.352556615190E+03   -0.73546E-03   -0.10675E-02  2460   0.729E-01    0.417E-01
DAV:  11    -0.352556449101E+03    0.16609E-03   -0.11252E-03  2490   0.298E-01    0.397E-01
DAV:  12    -0.352556510832E+03   -0.61732E-04   -0.21405E-04  2265   0.107E-01    0.378E-01
DAV:  13    -0.352556611973E+03   -0.10114E-03   -0.60310E-05  1590   0.839E-02    0.399E-01
DAV:  14    -0.352557512311E+03   -0.90034E-03   -0.66985E-03  2265   0.972E-01    0.351E-01
DAV:  15    -0.352559078486E+03   -0.15662E-02   -0.68225E-03  2535   0.653E-01    0.473E-01
DAV:  16    -0.352557760489E+03    0.13180E-02   -0.22562E-03  2280   0.618E-01    0.282E-01
DAV:  17    -0.352557437622E+03    0.32287E-03   -0.25761E-03  2205   0.281E-01    0.138E-01
DAV:  18    -0.352558054514E+03   -0.61689E-03   -0.82649E-04  2370   0.428E-01    0.175E-01
DAV:  19    -0.352557984902E+03    0.69611E-04   -0.10432E-03  2430   0.389E-01    0.670E-02
DAV:  20    -0.352558318030E+03   -0.33313E-03   -0.76412E-04  2250   0.156E-01    0.109E-01
DAV:  21    -0.352559018894E+03   -0.70086E-03   -0.13479E-03  2145   0.315E-01    0.265E-01
DAV:  22    -0.352558700021E+03    0.31887E-03   -0.58194E-04  2160   0.357E-01    0.156E-01
DAV:  23    -0.352558706368E+03   -0.63471E-05   -0.19087E-03  2280   0.344E-01    0.856E-02
DAV:  24    -0.352558925802E+03   -0.21943E-03   -0.87811E-04  2385   0.213E-01    0.127E-01
DAV:  25    -0.352558962269E+03   -0.36467E-04   -0.12475E-04  2055   0.834E-02    0.133E-01
DAV:  26    -0.352558903741E+03    0.58528E-04   -0.10744E-05  1200   0.637E-02    0.119E-01
DAV:  27    -0.352558840174E+03    0.63567E-04   -0.14621E-04  1740   0.111E-01    0.786E-02
DAV:  28    -0.352558886131E+03   -0.45957E-04   -0.32468E-05  1485   0.730E-02    0.957E-02
DAV:  29    -0.352558859642E+03    0.26489E-04   -0.55747E-05  1425   0.130E-01    0.612E-02
DAV:  30    -0.352558862290E+03   -0.26479E-05   -0.30539E-04  2175   0.136E-01    0.541E-02
DAV:  31    -0.352558831781E+03    0.30509E-04   -0.86445E-05  1800   0.704E-02    0.671E-02
DAV:  32    -0.352558872191E+03   -0.40411E-04   -0.12693E-05  1185   0.516E-02    0.643E-02
DAV:  33    -0.352558880272E+03   -0.80804E-05   -0.11214E-05  1230   0.419E-02
   1 F= -.35255888E+03 E0= -.35255888E+03  d E =-.253256E-35

 k-point     2 :       0.3333    0.0000    0.0000
  band No.  band energies     occupation 
    128      -1.6127      2.00000
    129      -1.3298      2.00000
    130      -0.7812      2.00000
    131       0.2407      0.00000
    132       1.2663      0.00000
    133       1.5165      0.00000

 k-point     1 :       0.0000    0.0000    0.0000
  band No.  band energies     occupation 
    128      -1.7833      2.00000
    129      -1.2295      2.00000
    130      -0.8477      2.00000
    131      -0.0798      0.00000
    132       0.6708      0.00000
    133       1.1747      0.00000

−10.96 1.781; −10.46 1.782; −9.96 1.782; −9.46 1.783; −8.96 1.784; −8.46 1.785; −7.96 1.787; −7.46 1.788; −6.96 1.789; −6.46 1.789; −5.96 1.789; −5.46 1.785; −4.96 1.772; −4.46 1.586; −3.96 1.512; −3.46 2.055; −2.96 1.297; −2.46 −8.361; −1.96 −9.053; −1.46 −9.705; −0.96 −8.774; −0.46 −6.856; 0.04 −9.687; 0.54 −1.940; 1.04 −1.659; 1.54 −3.438; 2.04 −3.628; 2.54 −3.760; 3.04 −6.164; 3.54 −6.801; 4.04 −3.509; 4.54 0.806; 5.04 3.137; 5.54 3.763; 6.04 3.927; 6.54 3.970; 7.04 3.980; 7.54 3.982; 8.04 3.982; 8.54 3.982; 9.04 3.981; 9.54 3.981; 10.04 3.980; 10.54 3.980; 11.04 3.979
```

The crystal in r²SCAN+rVV10:

```
       N       E                     dE             d eps       ncg     rms          rms(c)
DAV:   1    -0.357079091705E+03   -0.35708E+03   -0.56163E+00  4680   0.262E+01    0.540E+00
DAV:   2    -0.357068368514E+03    0.10723E-01   -0.22419E+00  4590   0.188E+01    0.367E+00
DAV:   3    -0.356999091443E+03    0.69277E-01   -0.80590E-01  4740   0.819E+00    0.188E+00
DAV:   4    -0.357002360593E+03   -0.32692E-02   -0.14603E-01  4950   0.481E+00    0.138E+00
DAV:   5    -0.357001766880E+03    0.59371E-03   -0.55363E-02  4830   0.265E+00    0.489E-01
DAV:   6    -0.357001898763E+03   -0.13188E-03   -0.14951E-02  5280   0.126E+00    0.379E-01
DAV:   7    -0.357001826201E+03    0.72562E-04   -0.32237E-03  5055   0.546E-01    0.181E-01
DAV:   8    -0.357001731839E+03    0.94363E-04   -0.14004E-03  4245   0.438E-01    0.103E-01
DAV:   9    -0.357001686356E+03    0.45483E-04   -0.49355E-04  3750   0.247E-01    0.443E-02
DAV:  10    -0.357001677448E+03    0.89079E-05   -0.20352E-04  3945   0.125E-01    0.253E-02
DAV:  11    -0.357001680342E+03   -0.28940E-05   -0.33218E-05  2670   0.606E-02
   1 F= -.35700168E+03 E0= -.35700168E+03  d E =-.603350E-55

 k-point     1 :       0.0000    0.0000    0.0000
  band No.  band energies     occupation 
    128       3.7598      2.00000
    129       4.1452      2.00000
    130       4.6960      2.00000
    131       5.6198      0.00000
    132       6.2542      0.00000
    133       6.5108      0.00000

 k-point     3 :       0.0000    0.5000    0.0000
  band No.  band energies     occupation 
    128       3.7522      2.00000
    129       4.1619      2.00000
    130       4.6434      2.00000
    131       5.4056      0.00000
    132       6.2073      0.00000
    133       6.6964      0.00000
```

The thin slab in HSE06, with its cycles, its levels at the two edges and its planar average:

```
       N       E                     dE             d eps       ncg     rms          rms(c)
DAV:   1    -0.177567849221E+03   -0.17757E+03   -0.57230E+00  2388   0.291E+01    0.564E+00
DAV:   2    -0.177507590934E+03    0.60258E-01   -0.29651E+00  2340   0.183E+01    0.369E+00
DAV:   3    -0.177529746898E+03   -0.22156E-01   -0.52877E-01  2664   0.609E+00    0.383E+00
DAV:   4    -0.177519806692E+03    0.99402E-02   -0.12716E-01  2256   0.403E+00    0.244E+00
DAV:   5    -0.177497747977E+03    0.22059E-01   -0.21777E-01  2364   0.628E+00    0.746E-01
DAV:   6    -0.177493520502E+03    0.42275E-02   -0.56502E-02  2448   0.328E+00    0.602E-01
DAV:   7    -0.177494813221E+03   -0.12927E-02   -0.10254E-02  2640   0.646E-01    0.685E-01
DAV:   8    -0.177495158511E+03   -0.34529E-03   -0.11918E-03  2520   0.266E-01    0.696E-01
DAV:   9    -0.177495272924E+03   -0.11441E-03   -0.10178E-03  2412   0.524E-01    0.779E-01
DAV:  10    -0.177497968086E+03   -0.26952E-02   -0.11411E-02  2496   0.174E+00    0.126E+00
DAV:  11    -0.177502887303E+03   -0.49192E-02   -0.13740E-02  2628   0.105E+00    0.168E+00
DAV:  12    -0.177503073097E+03   -0.18579E-03   -0.53639E-03  2676   0.475E-01    0.158E+00
DAV:  13    -0.177511262607E+03   -0.81895E-02   -0.54723E-03  2544   0.125E+00    0.226E+00
DAV:  14    -0.177490051468E+03    0.21211E-01   -0.34511E-02  2364   0.478E+00    0.480E-01
DAV:  15    -0.177499312910E+03   -0.92614E-02   -0.67114E-02  2604   0.208E+00    0.133E+00
DAV:  16    -0.177493281403E+03    0.60315E-02   -0.25995E-02  2376   0.286E+00    0.295E-01
DAV:  17    -0.177493965860E+03   -0.68446E-03   -0.53712E-03  2604   0.730E-01    0.490E-01
DAV:  18    -0.177494012490E+03   -0.46630E-04   -0.14643E-03  2508   0.321E-01    0.392E-01
DAV:  19    -0.177494014974E+03   -0.24841E-05   -0.33025E-04  2340   0.183E-01    0.293E-01
DAV:  20    -0.177494023306E+03   -0.83318E-05   -0.16572E-04  2304   0.132E-01    0.214E-01
DAV:  21    -0.177494129899E+03   -0.10659E-03   -0.15793E-04  2100   0.187E-01    0.127E-01
DAV:  22    -0.177494350459E+03   -0.22056E-03   -0.90641E-04  2316   0.745E-01    0.407E-01
DAV:  23    -0.177494616122E+03   -0.26566E-03   -0.12392E-03  2580   0.185E-01    0.424E-01
DAV:  24    -0.177494511496E+03    0.10463E-03   -0.20361E-04  1860   0.194E-01    0.344E-01
DAV:  25    -0.177494322628E+03    0.18887E-03   -0.18072E-04  2328   0.338E-01    0.152E-01
DAV:  26    -0.177494413374E+03   -0.90746E-04   -0.62083E-04  2232   0.264E-01    0.732E-02
DAV:  27    -0.177494528607E+03   -0.11523E-03   -0.44877E-04  2400   0.147E-01    0.591E-02
DAV:  28    -0.177494612929E+03   -0.84322E-04   -0.13325E-04  2148   0.135E-01    0.737E-02
DAV:  29    -0.177494609148E+03    0.37801E-05   -0.65422E-05  1740   0.853E-02    0.739E-02
DAV:  30    -0.177494629074E+03   -0.19925E-04   -0.12234E-05  1320   0.595E-02    0.988E-02
DAV:  31    -0.177494650869E+03   -0.21796E-04   -0.25227E-05  1704   0.398E-02    0.124E-01
DAV:  32    -0.177494616318E+03    0.34551E-04   -0.27976E-05  1884   0.118E-01    0.867E-02
DAV:  33    -0.177494603866E+03    0.12452E-04   -0.95509E-05  2112   0.128E-01    0.416E-02
DAV:  34    -0.177494618691E+03   -0.14825E-04   -0.85734E-05  2172   0.591E-02    0.207E-02
DAV:  35    -0.177494629169E+03   -0.10478E-04   -0.17341E-05  1680   0.494E-02    0.149E-02
DAV:  36    -0.177494634977E+03   -0.58075E-05   -0.74522E-06  1224   0.313E-02    0.124E-02
DAV:  37    -0.177494641837E+03   -0.68604E-05   -0.26036E-06  1128   0.356E-02    0.173E-02
DAV:  38    -0.177494646938E+03   -0.51009E-05   -0.21185E-06  1152   0.186E-02    0.177E-02
DAV:  39    -0.177494648790E+03   -0.18524E-05   -0.13884E-06  1236   0.240E-02
   1 F= -.17749465E+03 E0= -.17749465E+03  d E =-.181764E-20

 k-point     1 :       0.0000    0.0000    0.0000
  band No.  band energies     occupation 
    128      -2.4753      2.00000
    129      -1.7837      2.00000
    130      -1.0316      2.00000
    131       0.0761      0.00000
    132       0.8081      0.00000
    133       1.3679      0.00000

−10.96 1.834; −10.46 1.834; −9.96 1.834; −9.46 1.834; −8.96 1.833; −8.46 1.833; −7.96 1.832; −7.46 1.832; −6.96 1.831; −6.46 1.830; −5.96 1.829; −5.46 1.825; −4.96 1.814; −4.46 1.631; −3.96 1.566; −3.46 2.131; −2.96 1.390; −2.46 −8.216; −1.96 −8.925; −1.46 −9.563; −0.96 −8.634; −0.46 −6.737; 0.04 −9.555; 0.54 −1.867; 1.04 −1.616; 1.54 −3.409; 2.04 −3.604; 2.54 −3.741; 3.04 −6.127; 3.54 −6.725; 4.04 −3.454; 4.54 0.771; 5.04 3.026; 5.54 3.616; 6.04 3.770; 6.54 3.810; 7.04 3.821; 7.54 3.823; 8.04 3.824; 8.54 3.825; 9.04 3.825; 9.54 3.825; 10.04 3.825; 10.54 3.826; 11.04 3.826
```

The crystal in HSE06:

```
       N       E                     dE             d eps       ncg     rms          rms(c)
DAV:   1    -0.180645494177E+03   -0.18065E+03   -0.53429E+00  4680   0.291E+01    0.553E+00
DAV:   2    -0.180532389027E+03    0.11311E+00   -0.28586E+00  4464   0.195E+01    0.356E+00
DAV:   3    -0.180556814590E+03   -0.24426E-01   -0.52542E-01  5004   0.608E+00    0.379E+00
DAV:   4    -0.180551225212E+03    0.55894E-02   -0.15276E-01  4332   0.447E+00    0.229E+00
DAV:   5    -0.180533061552E+03    0.18164E-01   -0.14559E-01  4488   0.580E+00    0.571E-01
DAV:   6    -0.180530412198E+03    0.26494E-02   -0.42223E-02  4968   0.292E+00    0.681E-01
DAV:   7    -0.180531129350E+03   -0.71715E-03   -0.79780E-03  5136   0.632E-01    0.733E-01
DAV:   8    -0.180532316795E+03   -0.11874E-02   -0.32235E-03  4008   0.960E-01    0.521E-01
DAV:   9    -0.180532978925E+03   -0.66213E-03   -0.26285E-03  4968   0.570E-01    0.404E-01
DAV:  10    -0.180532214539E+03    0.76439E-03   -0.32970E-03  4896   0.104E+00    0.665E-01
DAV:  11    -0.180531346347E+03    0.86819E-03   -0.13682E-03  4968   0.771E-01    0.250E-01
DAV:  12    -0.180531421273E+03   -0.74926E-04   -0.44587E-04  4932   0.110E-01    0.232E-01
DAV:  13    -0.180531377137E+03    0.44136E-04   -0.58139E-05  3804   0.652E-02    0.213E-01
DAV:  14    -0.180531246634E+03    0.13050E-03   -0.90342E-05  3852   0.128E-01    0.166E-01
DAV:  15    -0.180531109650E+03    0.13698E-03   -0.20936E-04  4176   0.183E-01    0.968E-02
DAV:  16    -0.180531089367E+03    0.20283E-04   -0.16085E-04  4284   0.872E-02    0.729E-02
DAV:  17    -0.180531088678E+03    0.68835E-06   -0.25407E-05  3492   0.416E-02
   1 F= -.18053109E+03 E0= -.18053109E+03  d E =-.135811E-11

 k-point     1 :       0.0000    0.0000    0.0000
  band No.  band energies     occupation 
    128       3.0176      2.00000
    129       3.3601      2.00000
    130       4.4419      2.00000
    131       5.8389      0.00000
    132       6.3984      0.00000
    133       6.7460      0.00000

 k-point     3 :       0.0000    0.5000    0.0000
  band No.  band energies     occupation 
    128       3.0148      2.00000
    129       3.3776      2.00000
    130       4.3796      2.00000
    131       5.6023      0.00000
    132       6.3576      0.00000
    133       6.8807      0.00000
```

| eV | r²SCAN+rVV10 | HSE06 |
| --- | --- | --- |
| Slab (3×2×1): vacuum level | 2.881 | 2.830 |
| Slab: highest filled level | −0.781 | −1.032 |
| Slab: their difference | 3.662 | 3.862 |
| Crystal (3×2×2): highest filled level | 4.696 | 4.442 |
| Crystal: lowest empty level | 5.406 | 5.602 |
| Crystal: gap on that mesh | 0.710 | 1.160 |

HSE06 changes the ionisation energy by 3.862 − 3.662 = +0.200 eV, and the gap by +0.450 eV, to 1.16. The electron affinity therefore changes by −0.250 eV. These changes are applied to every face, which assumes that the thin slab's levels respond as the crystal's do. As a test, the thin slab's own gap goes from 0.701 to 1.108 eV, a change that differs from the crystal's by 0.043 eV. That is taken as the error of the shift, though it tests the gap and not the valence top alone.

## The alignment

| Face | Ionisation energy, r²SCAN+rVV10 (eV) | Electron affinity (eV) | Ionisation energy, shifted by HSE06 (eV) | Electron affinity (eV) |
| --- | --- | --- | --- | --- |
| (1 0 −1) | 4.23 | 3.52 | 4.43 | 3.27 |

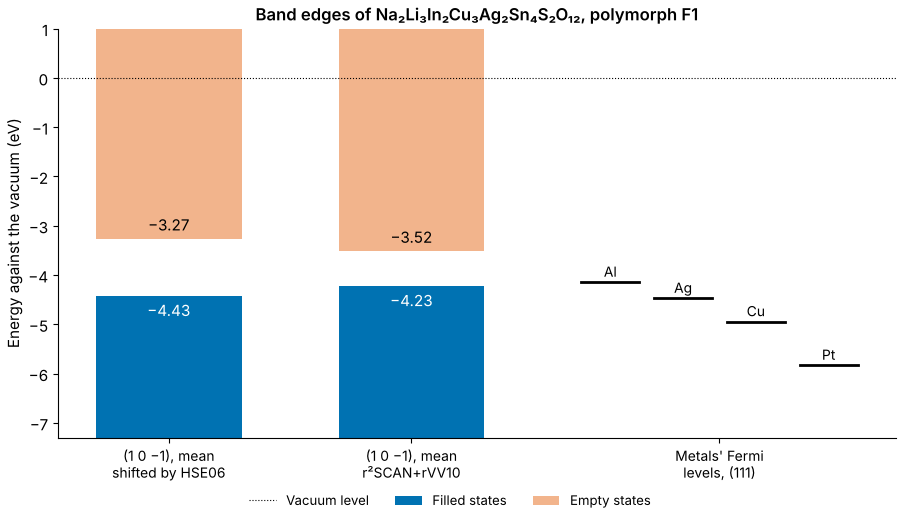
The band edges against the vacuum, face by face, beside the Fermi levels of metals as calculated in r²SCAN+rVV10. A mean is that of a slab's two unlike sides.

In r²SCAN+rVV10 the (1 0 −1) slab has an empty level 0.19 eV below the conduction bottom, with 53% of it on the outer 52% of the atoms.

By the Schottky–Mott rule a metal of work function Φ has a barrier of Φ less the affinity for electrons, and of the ionisation energy less Φ for holes. A negative barrier means that carriers spill in. Real interfaces have states of their own, which draw the barriers toward a common value. The metals' work functions come from (111) slabs, calculated in r²SCAN+rVV10 by the same method. For each, the Fermi level and the planar average were:

```
Al, 9 layers, 20×20×1 mesh

 E-fermi :   4.0038     XC(G=0):  -7.6679     alpha+bet : -9.9940

−14.64 8.146; −13.14 8.146; −11.64 8.032; −10.14 3.371; −8.64 −3.695; −7.14 −11.490; −5.64 3.044; −4.14 −6.661; −2.64 −9.401; −1.14 3.188; 0.36 −9.142; 1.86 −6.858; 3.36 3.047; 4.86 −11.383; 6.36 −4.547; 7.86 2.814; 9.36 −13.411; 10.86 7.278; 12.36 8.130; 13.86 8.147; 15.36 8.145
```

So Al has 8.146 − (4.004) = 4.14 eV.

```
Ag, 9 layers, 20×20×1 mesh

 E-fermi :   3.0705     XC(G=0):  -8.9833     alpha+bet : -6.3007

−15.12 7.538; −13.62 7.537; −12.12 7.489; −10.62 5.384; −9.12 −10.134; −7.62 −4.396; −6.12 2.654; −4.62 −13.264; −3.12 0.235; −1.62 −0.237; −0.12 −13.071; 1.38 2.918; 2.88 −5.026; 4.38 −9.917; 5.88 3.656; 7.38 −9.875; 8.88 −4.741; 10.38 3.585; 11.88 7.450; 13.38 7.536; 14.88 7.538
```

So Ag has 7.538 − (3.070) = 4.47 eV.

```
Cu, 10 layers, 22×22×1 mesh

 E-fermi :   1.7365     XC(G=0):  -9.4817     alpha+bet : -7.3724

−14.81 6.679; −13.31 6.674; −11.81 6.627; −10.31 4.255; −8.81 −5.879; −7.31 −8.695; −5.81 −1.137; −4.31 0.255; −2.81 −7.567; −1.31 −7.301; 0.19 0.661; 1.69 −1.623; 3.19 −9.003; 4.69 −5.147; 6.19 1.355; 7.69 −3.765; 9.19 −9.046; 10.69 5.743; 12.19 6.656; 13.69 6.675; 15.19 6.680
```

So Cu has 6.679 − (1.736) = 4.94 eV.

```
Pt, 9 layers, 20×20×1 mesh

 E-fermi :   4.3449     XC(G=0): -10.1580     alpha+bet : -9.2344

−14.69 10.172; −13.19 10.170; −11.69 10.127; −10.19 6.765; −8.69 −10.223; −7.19 −10.721; −5.69 3.965; −4.19 −12.144; −2.69 −10.215; −1.19 3.995; 0.31 −12.902; 1.81 −9.117; 3.31 3.831; 4.81 −13.684; 6.31 −8.427; 7.81 4.113; 9.31 −14.334; 10.81 9.616; 12.31 10.164; 13.81 10.171; 15.31 10.172
```

So Pt has 10.172 − (4.345) = 5.83 eV.

The barriers are those on (1 0 −1), as the mean of its two sides, in the HSE06-shifted levels, whose ionisation energy is 4.43 eV and affinity 3.27 eV.

| Metal | Φ on (111) (eV) | Barrier for electrons (eV) | Barrier for holes (eV) |
| --- | --- | --- | --- |
| Al | 4.14 | 0.87 | 0.29 |
| Ag | 4.47 | 1.20 | −0.04 |
| Cu | 4.94 | 1.67 | −0.51 |
| Pt | 5.83 | 2.56 | −1.40 |

## Wall times

VASP, r²SCAN+rVV10: the crystal of 30 atoms on a 5×3×3 mesh took 18 minutes on a machine with 16 CPU cores. VASP, HSE06 and r²SCAN+rVV10 together: the crystal of 30 atoms on a 3×2×2 mesh took 45 minutes on a machine with 60 CPU cores. VASP, HSE06 and r²SCAN+rVV10 together: the thin slab of 30 atoms on a 3×2×1 mesh took 52 minutes on a machine with 60 CPU cores.

## Result

On (1 0 −1), the lowest of the faces that give band edges in DFT, the ionisation energy is 4.43 ± 0.22 eV and the electron affinity 3.27 ± 0.22 eV in the HSE06-shifted levels, with a gap of 1.16 eV. These are the means of its two unlike sides. The error in eV is 0.193 for the inner cores' scatter, 0.035 for the field inside, 0.090 for the last step of the relaxation, 0.022 for the mesh and 0.043 for the hybrid's shift, which combine as √(0.193² + 0.035² + 0.090² + 0.022² + 0.043²) = 0.221, and leaves out the functional's own. In r²SCAN+rVV10 they are 4.23 and 3.52 eV, which shows how much the functional matters.

By the Schottky–Mott rule, which ignores the interface's own states, the barrier for electrons from Al is 0.87 eV, and that for holes from Pt is none. Water's redox levels weren't simulated, so nothing is claimed about splitting it.

## Limits

The faces are clean and in vacuum. Water, adsorbates or another termination add dipoles, which would move these levels. Spin–orbit coupling is left out, and would move an edge that lies on a heavy element. (010) gives no band edges, since its slab has no gap, so the face's own states set the potential inside it. (001) gives no band edges, since its slab has no gap, so the face's own states set the potential inside it.
